# Adsorption of small molecules: Mn2Cu2Sn2O9, polymorph F1

The nominal charges in Mn2Cu2Sn2O9 are Mn +4, Cu +1, Sn +4 and O -2.

## Set-up

The slabs are cut from polymorph F1, in its state F1-1, as DFT relaxed it. Its indices are those of the surface energies.

The adsorption energy is E = E_both − E_slab − E_molecule, which is negative where the molecule binds. It bears on how the crystal takes to air, and on its use as a sensor or a catalyst.

The face is (1 0 −1), on its best cut. It is the upper side of the (1 0 −1) slab, whose other side differs and isn't searched. It is in a slab of 60 atoms whose surface cell is 8.11 by 8.71 Å at 117.0°, with one molecule in it. The sites are searched in PET-MAD, an open machine-learned potential trained on r²SCAN, with the D3 dispersion correction added. D3 alone treats Mn as Cu. In each try the molecule is turned at random, lowered at a random place until it touches, and relaxed together with 8 of the slab's atoms. Those over 4 Å under the top are held. So are the magnetic atoms and their nearest neighbours, out to 1.15 times each one's shortest distance, where PET-OMat had relaxed them, since PET-MAD has no spin. Any binding to them is therefore unsure, in either direction. Water is also started split, as OH and H. A molecule counts as split if its own bonds have changed. After each try the molecule is taken away and the face relaxed again. If that lies over 0.05 eV under the clean face, the molecule has also set off a change of the face, and E_slab is the changed face's energy. A try doesn't count if it gains over 6 eV, if it only swaps an H with the slab, or if the molecule or a piece of it ends over 4.5 Å from the slab.

## The search

PET-MAD returned −423.2360 eV for the clean slab, and the following for the molecules alone.

| Molecule | Energy (eV) | Bonds (Å) |
| --- | --- | --- |
| H₂O | −15.3019 | O–H 0.96, O–H 0.96 |
| CO₂ | −24.7570 | C–O 1.16, C–O 1.16 |
| CO | −16.0395 | O–C 1.13 |
| NH₃ | −20.7768 | N–H 1.01, N–H 1.01, N–H 1.01 |

### H₂O

The contacts are the shortest distance from each of the molecule's elements to the slab, and name the molecule's atom first. The height is its mean above the face's outermost atom.

| Started | Ended | Energy (eV) | E_slab (eV) | Adsorption energy (eV) | Its bonds (Å) | Closest contacts (Å) | Height (Å) | Face's largest move (Å) | Counts |
| --- | --- | --- | --- | --- | --- | --- | --- | --- | --- |
| whole | whole | −440.2208 | −423.2360 | −1.683 | O–H 0.96, O–H 1.00 | H–O 1.81, O–Mn 2.00 | 0.79 | 0.12 | yes |
| split | whole | −440.2207 | −423.2360 | −1.683 | O–H 0.96, O–H 1.00 | H–O 1.81, O–Mn 2.00 | 0.79 | 0.12 | yes |
| whole | whole | −440.2207 | −423.2360 | −1.683 | O–H 0.96, O–H 1.00 | H–O 1.81, O–Mn 2.00 | 0.79 | 0.12 | yes |
| whole | whole | −440.2203 | −423.2360 | −1.682 | O–H 0.96, O–H 1.00 | H–O 1.81, O–Mn 2.00 | 0.80 | 0.12 | yes |
| split | whole | −440.2112 | −423.2360 | −1.673 | O–H 0.96, O–H 1.00 | H–O 1.85, O–Mn 2.00 | 0.75 | 0.11 | yes |
| whole | whole | −440.2111 | −423.2360 | −1.673 | O–H 0.96, O–H 1.00 | H–O 1.86, O–Mn 2.00 | 0.75 | 0.11 | yes |
| split | split | −440.1145 | −423.2360 | −1.577 | O–H 0.97 | H–O 0.97, O–Mn 1.78 | 0.28 | 0.21 | yes |
| split | split | −439.9884 | −423.2360 | −1.450 | O–H 0.97 | H–O 0.97, O–Mn 1.76 | 0.65 | 0.11 | yes |
| whole | whole | −439.9744 | −423.2360 | −1.437 | O–H 0.97, O–H 1.02 | H–O 1.57, O–Sn 2.18 | −0.16 | 0.14 | yes |
| whole | whole | −439.9164 | −423.2360 | −1.378 | O–H 0.97, O–H 0.97 | O–Mn 1.99, H–O 2.21 | 1.05 | 0.02 | yes |
| split | whole | −439.8574 | −423.2360 | −1.320 | O–H 0.96, O–H 1.04 | H–O 1.50, O–Sn 2.19 | 0.22 | 0.13 | yes |
| whole | whole | −439.6302 | −423.2360 | −1.092 | O–H 0.97, O–H 0.98 | O–Sn 2.28, H–O 2.32 | 0.43 | 0.11 | yes |
| whole | whole | −439.6294 | −423.2360 | −1.092 | O–H 0.97, O–H 0.98 | H–O 2.27, O–Sn 2.28 | 0.45 | 0.11 | yes |
| whole | whole | −439.5452 | −423.2360 | −1.007 | O–H 0.97, O–H 0.99 | H–O 1.87, O–Sn 2.28 | 0.60 | 0.08 | yes |
| whole | whole | −439.5381 | −423.2360 | −1.000 | O–H 0.97, O–H 0.98 | H–O 2.09, O–Sn 2.28 | 0.69 | 0.07 | yes |
| split | whole | −439.4903 | −423.2360 | −0.952 | O–H 0.97, O–H 0.98 | O–Sn 2.29, H–O 2.34 | 0.88 | 0.09 | yes |
| whole | whole | −439.4592 | −423.2360 | −0.921 | O–H 0.97, O–H 0.98 | H–O 2.02, O–Sn 2.28 | 1.36 | 0.06 | yes |
| whole | whole | −439.4149 | −423.2360 | −0.877 | O–H 0.97, O–H 0.97 | O–Sn 2.27, H–O 2.58 | 1.30 | 0.05 | yes |
| split | split | −439.2023 | −423.2360 | −0.664 | O–H 0.96 | H–O 0.98, O–Sn 2.02 | 0.11 | 0.30 | yes |
| split | split | −439.1739 | −423.2360 | −0.636 | O–H 0.96 | H–O 1.01, O–Sn 2.01 | 0.33 | 0.22 | yes |
| whole | whole | −438.9442 | −423.2360 | −0.406 | O–H 0.96, O–H 0.97 | H–O 2.13, O–Cu 2.36 | 1.39 | 0.01 | yes |
| whole | whole | −438.9024 | −423.2360 | −0.364 | O–H 0.96, O–H 0.96 | H–O 2.29, O–Cu 2.31 | 1.19 | 0.02 | yes |
| split | split | −438.3091 | −423.2360 | 0.229 | O–H 0.96 | H–O 0.97, O–Cu 1.85 | 0.93 | 0.19 | yes |
| split | split | −437.6573 | −423.2360 | 0.881 | O–H 0.96 | H–Mn 1.50, O–Sn 1.98 | 0.19 | 0.35 | yes |
| split | split | −436.4549 | −423.2360 | 2.083 | O–H 0.97 | H–Mn 1.51, O–Cu 1.83 | 0.63 | 0.06 | yes |
| split | split | −435.9653 | −423.2360 | 2.573 | O–H 0.98 | H–Mn 1.51, O–O 1.67 | −0.20 | 0.24 | yes, though still falling |
| split | split | −435.8454 | −423.2360 | 2.692 | O–H 0.99 | O–O 1.50, H–Mn 1.52 | 0.91 | 0.14 | yes, though still falling |
| split | split | −435.5881 | −423.2360 | 2.950 | O–H 0.99 | O–O 1.51, H–Sn 1.75 | 0.24 | 0.35 | yes |

### CO₂

| Started | Ended | Energy (eV) | E_slab (eV) | Adsorption energy (eV) | Its bonds (Å) | Closest contacts (Å) | Height (Å) | Face's largest move (Å) | Counts |
| --- | --- | --- | --- | --- | --- | --- | --- | --- | --- |
| whole | whole | −448.9958 | −423.2360 | −1.003 | C–O 1.15, C–O 1.17 | O–Mn 2.08, C–O 2.80 | 1.36 | 0.03 | yes |
| whole | whole | −448.9162 | −423.2360 | −0.923 | C–O 1.15, C–O 1.17 | O–Mn 2.08, C–Mn 2.89 | 1.31 | 0.03 | yes |
| whole | whole | −448.9042 | −423.2360 | −0.911 | C–O 1.15, C–O 1.17 | O–Mn 2.07, C–O 2.71 | 1.47 | 0.02 | yes |
| whole | whole | −448.8998 | −423.2360 | −0.907 | C–O 1.15, C–O 1.17 | O–Mn 2.08, C–Mn 2.84 | 1.69 | 0.02 | yes |
| whole | whole | −448.8983 | −423.2360 | −0.905 | C–O 1.15, C–O 1.17 | O–Mn 2.08, C–Mn 2.81 | 1.69 | 0.01 | yes |
| whole | whole | −448.6562 | −423.2360 | −0.663 | C–O 1.16, C–O 1.16 | O–Sn 2.65, C–O 2.91 | 0.77 | 0.02 | yes |
| whole | whole | −448.6557 | −423.2360 | −0.663 | C–O 1.16, C–O 1.16 | O–Sn 2.65, C–O 2.96 | 0.78 | 0.02 | yes |
| whole | whole | −448.6152 | −423.2360 | −0.622 | C–O 1.15, C–O 1.17 | O–Sn 2.54, C–O 2.63 | 1.17 | 0.04 | yes |
| whole | whole | −448.6151 | −423.2360 | −0.622 | C–O 1.15, C–O 1.17 | O–Sn 2.55, C–O 2.63 | 1.17 | 0.04 | yes |
| whole | whole | −448.5542 | −423.2360 | −0.561 | C–O 1.15, C–O 1.17 | O–Sn 2.56, C–O 2.86 | 1.53 | 0.04 | yes |
| whole | whole | −448.5042 | −423.2360 | −0.511 | C–O 1.15, C–O 1.17 | O–Sn 2.62, C–O 2.90 | 1.61 | 0.02 | yes |
| whole | whole | −448.4994 | −423.2360 | −0.506 | C–O 1.15, C–O 1.17 | O–Sn 2.51, C–O 2.85 | 2.01 | 0.02 | yes |
| whole | whole | −448.4123 | −423.2360 | −0.419 | C–O 1.16, C–O 1.16 | C–O 2.76, O–O 2.98 | 1.30 | 0.02 | yes |
| whole | whole | −448.3770 | −423.2360 | −0.384 | C–O 1.16, C–O 1.16 | O–Cu 2.74, C–O 2.92 | 1.99 | 0.01 | yes |

### CO

| Started | Ended | Energy (eV) | E_slab (eV) | Adsorption energy (eV) | Its bonds (Å) | Closest contacts (Å) | Height (Å) | Face's largest move (Å) | Counts |
| --- | --- | --- | --- | --- | --- | --- | --- | --- | --- |
| whole | whole | −441.1390 | −423.2360 | −1.864 | O–C 1.14 | C–Mn 1.81, O–Mn 2.95 | 1.22 | 0.02 | yes |
| whole | whole | −441.1389 | −423.2360 | −1.864 | O–C 1.14 | C–Mn 1.81, O–Mn 2.95 | 1.21 | 0.02 | yes |
| whole | whole | −439.8567 | −423.2360 | −0.581 | O–C 1.14 | O–Mn 2.03, C–O 2.86 | 1.25 | 0.01 | yes |
| whole | whole | −439.7921 | −423.2360 | −0.517 | O–C 1.12 | C–Sn 2.48, O–O 3.22 | 0.58 | 0.06 | yes |
| whole | whole | −439.7892 | −423.2360 | −0.514 | O–C 1.12 | C–Sn 2.48, O–O 3.06 | 0.64 | 0.06 | yes |
| whole | whole | −439.6400 | −423.2360 | −0.365 | O–C 1.13 | C–Cu 2.00, O–Cu 3.06 | 1.19 | 0.03 | yes |
| whole | whole | −439.6386 | −423.2360 | −0.363 | O–C 1.12 | C–Sn 2.53, O–O 3.32 | 1.38 | 0.05 | yes |
| whole | whole | −439.6381 | −423.2360 | −0.363 | O–C 1.12 | C–Sn 2.53, O–O 3.35 | 1.39 | 0.05 | yes |
| whole | whole | −439.6324 | −423.2360 | −0.357 | O–C 1.12 | C–Sn 2.53, O–Sn 3.63 | 1.29 | 0.06 | yes |
| whole | whole | −439.5718 | −423.2360 | −0.296 | O–C 1.13 | C–Cu 2.09, O–Cu 3.07 | 1.88 | 0.02 | yes |
| whole | whole | −439.4457 | −423.2360 | −0.170 | O–C 1.13 | C–O 2.87, O–O 3.13 | 1.26 | 0.01 | yes |
| whole | whole | −439.4385 | −423.2360 | −0.163 | O–C 1.13 | C–O 2.94, O–O 3.06 | 2.40 | 0.00 | yes |
| whole | whole | −439.4241 | −423.2360 | −0.149 | O–C 1.13 | C–O 3.06, O–O 3.11 | 1.96 | 0.01 | yes |
| whole | whole | −439.4049 | −423.2360 | −0.129 | O–C 1.13 | C–O 2.89, O–O 3.14 | 2.65 | 0.01 | yes |

### NH₃

| Started | Ended | Energy (eV) | E_slab (eV) | Adsorption energy (eV) | Its bonds (Å) | Closest contacts (Å) | Height (Å) | Face's largest move (Å) | Counts |
| --- | --- | --- | --- | --- | --- | --- | --- | --- | --- |
| whole | whole | −446.1802 | −423.2360 | −2.167 | N–H 1.01, N–H 1.01, N–H 1.03 | N–Mn 1.99, H–O 2.05 | 0.99 | 0.06 | yes |
| whole | whole | −446.1800 | −423.2360 | −2.167 | N–H 1.01, N–H 1.01, N–H 1.03 | N–Mn 1.99, H–O 2.05 | 0.98 | 0.06 | yes |
| whole | whole | −446.1797 | −423.2360 | −2.167 | N–H 1.01, N–H 1.01, N–H 1.03 | N–Mn 1.99, H–O 2.08 | 0.99 | 0.06 | yes |
| whole | whole | −446.1769 | −423.2360 | −2.164 | N–H 1.01, N–H 1.01, N–H 1.03 | N–Mn 1.99, H–O 2.01 | 0.98 | 0.06 | yes |
| whole | whole | −446.0569 | −423.2360 | −2.044 | N–H 1.01, N–H 1.02, N–H 1.02 | N–Mn 1.99, H–Mn 2.49 | 1.06 | 0.03 | yes |
| whole | whole | −445.6987 | −423.2360 | −1.686 | N–H 1.01, N–H 1.02, N–H 1.03 | H–O 1.80, N–Sn 2.22 | 0.26 | 0.14 | yes |
| whole | whole | −445.6987 | −423.2360 | −1.686 | N–H 1.01, N–H 1.02, N–H 1.03 | H–O 1.79, N–Sn 2.22 | 0.26 | 0.14 | yes |
| whole | whole | −445.5040 | −423.2360 | −1.491 | N–H 1.01, N–H 1.02, N–H 1.02 | N–Sn 2.25, H–O 2.40 | 0.84 | 0.13 | yes |
| whole | whole | −445.5037 | −423.2360 | −1.491 | N–H 1.01, N–H 1.02, N–H 1.02 | N–Sn 2.25, H–O 2.40 | 0.83 | 0.13 | yes |
| whole | whole | −445.5029 | −423.2360 | −1.490 | N–H 1.01, N–H 1.02, N–H 1.02 | N–Sn 2.25, H–O 2.39 | 0.87 | 0.13 | yes |
| whole | whole | −445.5009 | −423.2360 | −1.488 | N–H 1.01, N–H 1.02, N–H 1.02 | N–Sn 2.25, H–O 2.37 | 0.88 | 0.13 | yes |
| whole | whole | −444.6292 | −423.2360 | −0.616 | N–H 1.01, N–H 1.01, N–H 1.01 | N–Cu 2.11, H–O 2.41 | 1.55 | 0.04 | yes |
| whole | whole | −444.6256 | −423.2360 | −0.613 | N–H 1.01, N–H 1.01, N–H 1.01 | N–Cu 2.11, H–O 2.50 | 1.54 | 0.04 | yes |
| whole | whole | −444.3788 | −423.2360 | −0.366 | N–H 1.01, N–H 1.02, N–H 1.03 | H–O 1.87, N–O 2.84 | 1.13 | 0.04 | yes, though still falling |

For the most strongly bound try, NH₃, E = −446.1802 − (−423.2360) − (−20.7768) = −2.167 eV. The whole search took 5 minutes on a machine with 60 CPU cores.

## Result

| Molecule | PET-MAD (eV) | Closest contacts (Å) |
| --- | --- | --- |
| NH₃ | −2.17 | N–Mn 1.99, H–O 2.05 |
| CO | −1.86 | C–Mn 1.81, O–Mn 2.95 |
| H₂O | −1.68 | H–O 1.81, O–Mn 2.00 |
| H₂O, split | −1.58 | H–O 0.97, O–Mn 1.78 |
| CO₂ | −1.00 | O–Mn 2.08, C–O 2.80 |

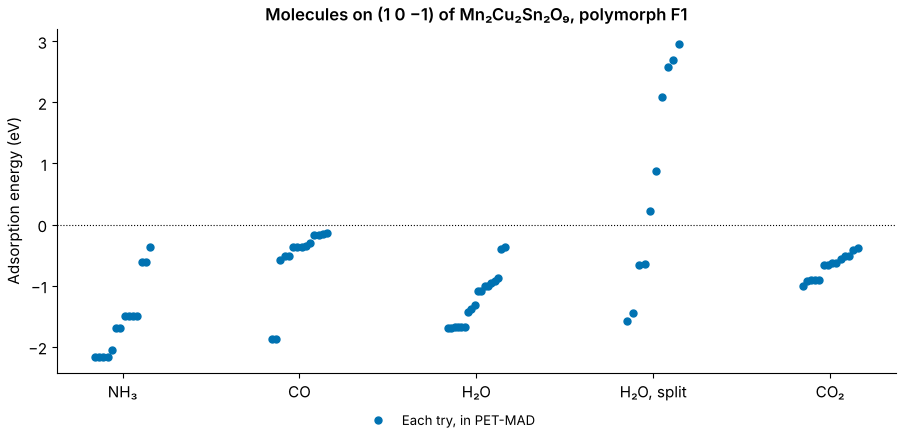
The adsorption energy at the end of each try that counts. Below zero the molecule is bound.

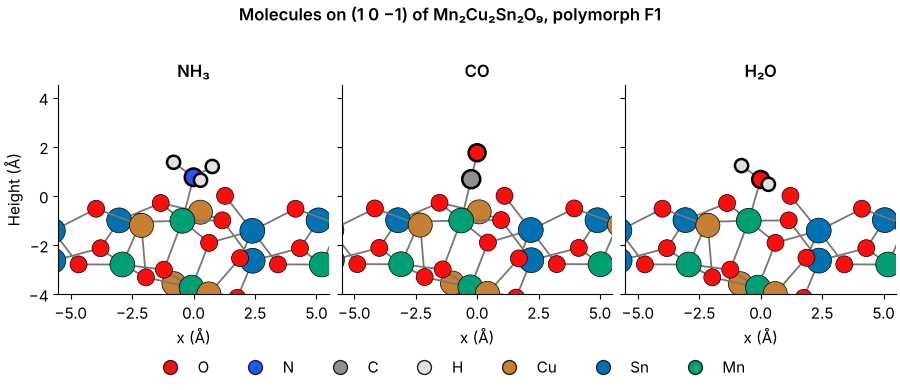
The geometries of the most strongly bound molecules in PET-MAD, seen along y, with a slice of the slab 7.2 Å deep. The molecule's atoms have heavy outlines and are drawn in front, and heights are from the face's outermost atom, which can lie outside the slice.

## Limits

These are static energies at 0 K for one molecule in each cell, with no zero-point energy or entropy. No barrier to splitting was calculated, and a search from random starts can miss the lowest site. Molecules with a spin, such as O₂, were left out, as PET-MAD has none. CO₂ was only started straight, and its lowest try stayed nearly so. Bent and bonded to the face, it might bind far more strongly. No try has a value in DFT, so these have no error bar.

## Warnings and later runs

These are from the report's output for this calculation, and apply here too.

PET-MAD usually overbinds CO₂. On other crystals' faces, DFT bound it more weakly in 95% of 257 checks, by a median of 0.15 eV, or 28%.
